# The electronic structure of K2AgPb3AuO6, state by state (part 2 of 2)

The nominal charges in K2AgPb3AuO6 are K +1, Ag +1, Pb +2, Au +3 and O -2. A search with a learned interatomic potential found its low states, of which a few were chosen to stand for the rest. The states were relaxed in DFT (VASP 6.6.1, r²SCAN+rVV10, PAW, a cutoff of 600 eV, no spin-orbit coupling and no U), keeping their symmetry. They were picked by the potential's energies, as the lowest states of the close polymorphs and of some unlike ones, with samples of the orderings, so some low states are left out. The relaxations used a coarser k-mesh than the final energies and bands. Spins started parallel, so other magnetic orders weren't tried here. A structure is given by its space group, its conventional cell in Å and degrees, and one atom of each site, with its Wyckoff position and fractional coordinates. Wave vectors and meshes refer to the primitive cell that was calculated, which isn't always the one printed. An atom's neighbours are those within 1.2 times the distance of its nearest, with each distance scaled by the two atoms' covalent radii, and any within the sum of those radii.

F3-106, an ordering of polymorph F3, has 52 atoms in the cell that was calculated.
Its relaxation, from the learned potential's structure, with the volume in Å³/atom, the pressure in GPa, the largest force in eV/Å and the energy in meV/atom above the last step's:
18.704 -4.43 2.032 +134.03
18.332 -3.60 1.995 +133.48
18.394 -3.58 1.954 +104.46
18.473 -3.32 1.915 +81.03
18.390 -2.50 1.561 +53.81
18.309 -1.52 1.180 +32.27
18.258 -0.85 0.775 +22.41
18.236 +0.27 1.344 +15.54
18.227 +0.94 1.476 +16.10
18.166 +0.74 1.494 +11.80
18.176 +0.65 1.204 +8.14
18.176 +0.64 1.205 +8.13
18.541 -0.28 1.190 +8.57
18.206 +0.43 0.644 +2.48
18.291 +0.12 0.238 +0.26
18.307 -0.04 0.277 +0.15
18.310 -0.07 0.140 +0.03
18.298 +0.02 0.052 +0.03
18.296 +0.01 0.034 0.00
Relaxed:
P1; a 5.977, b 6.964, c 23.115, α 85.3, β 83.8, γ 85.9
K 0.623 0.708 0.873
K 0.529 0.243 0.963
K 0.118 0.764 0.876
K 0.872 0.255 0.624
K 0.372 0.260 0.625
K 0.118 0.777 0.378
K 0.621 0.773 0.377
K 0.400 0.197 0.119
Ag 0.971 0.998 0.007
Ag 0.618 0.272 0.375
Ag 0.744 0.513 0.254
Ag 0.881 0.774 0.126
Pb 0.713 0.218 0.787
Pb 0.249 0.001 0.750
Pb 0.962 0.736 0.538
Pb 0.784 0.781 0.712
Pb 0.496 0.516 0.500
Pb 0.217 0.236 0.285
Pb 0.039 0.300 0.462
Pb 0.749 0.015 0.251
Pb 0.465 0.720 0.038
Pb 0.279 0.784 0.219
Pb 0.001 0.508 0.996
Pb 0.891 0.328 0.124
Au 0.134 0.246 0.875
Au 0.246 0.501 0.750
Au 0.372 0.759 0.625
Au 0.495 0.017 0.500
O 0.902 0.422 0.915
O 0.366 0.065 0.833
O 0.811 0.782 0.975
O 0.413 0.719 0.773
O 0.329 0.604 0.963
O 0.903 0.920 0.789
O 0.136 0.936 0.667
O 0.606 0.581 0.584
O 0.081 0.282 0.727
O 0.662 0.234 0.524
O 0.593 0.081 0.710
O 0.151 0.435 0.540
O 0.379 0.453 0.418
O 0.856 0.092 0.332
O 0.328 0.799 0.478
O 0.915 0.735 0.277
O 0.841 0.596 0.461
O 0.400 0.936 0.293
O 0.634 0.930 0.173
O 0.105 0.578 0.084
O 0.573 0.292 0.228
O 0.110 0.224 0.038
O 0.097 0.086 0.210
O 0.671 0.440 0.051
K has 4 to 6 O at 2.57–2.97 Å; Ag has 2 O at 2.03–2.07 Å; Pb has 3 to 6 O at 2.14–2.58 Å; Au has 2 O at 1.99–2.02 Å.
By those neighbours, the K polyhedra share corners, edges and faces with one another and form chains; no two Ag share an anion; the Pb polyhedra share corners, edges and faces with one another and form chains; no two Au share an anion. All the bonds between cations and anions together form a three-dimensional network.

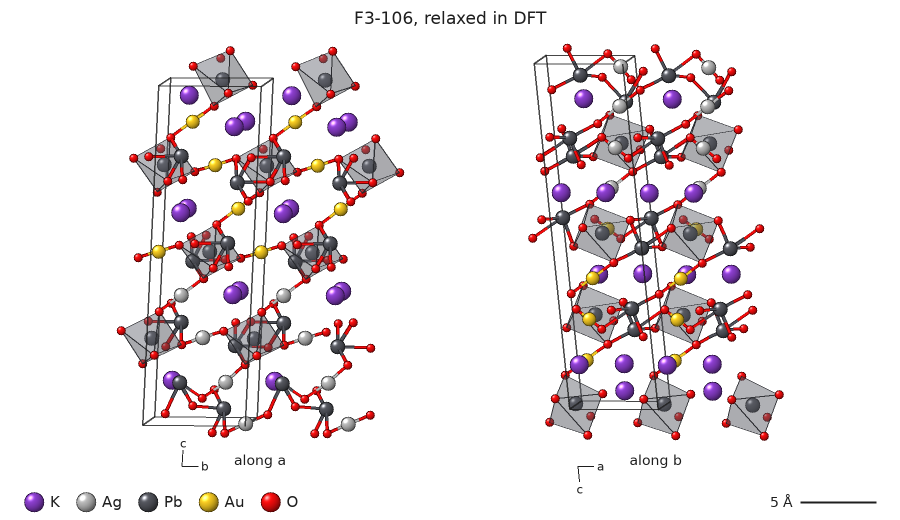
F3-106, relaxed in DFT, seen along a (left) and along b (right), with its conventional cell outlined. Polyhedra are drawn round Pb where four to nine neighbours enclose it, and the bonds of K are left out.

Volume 18.30 Å³/atom. Energy +15.9 meV/atom above DFT's lowest, where the learned potential had +14.8 above its own lowest of these.
On the final k-mesh, 6×5×2, the largest force is 0.035 eV/Å.
The gap is 1.77 eV, and the smallest direct one 1.92 eV.
The valence top lies at k = (0.500, 0.000, 0.500) in the calculated cell's axes, and is 34% O p, 25% Ag d, 22% Au d, 9% Pb s and 4% Au s. Its inverse masses along x, y and z are 0.57, 0.63 and 1.16 per electron mass.
The conduction bottom lies at k = (0.000, 0.400, 0.000) in the calculated cell's axes, and is 41% O p, 35% Pb s, 7% K s, 6% O s and 4% Pb p. Its inverse masses along x, y and z are 0.87, 1.08 and 0.60 per electron mass.
The relaxation and the bands in r²SCAN+rVV10 took 37394 s on 16 CPU cores (Intel(R) Xeon(R) Processor @ 2.80GHz), not counting earlier runs of it.
In our DFT code, on that code's own k-mesh, r²SCAN without rVV10 gives a gap of 1.96 eV and the hybrid with 19.1% exact exchange 3.23 eV. That share is 1/ε∞, with ε∞ = 5.23 from r²SCAN's linear response for F3-1. Adding the shift gives 3.04 eV.
The density of states per eV and atom, smeared by 0.1 eV, against the energy in eV from the valence top. An orbital's share counts only what lies in the atoms' spheres. Energies with no states are left out. Columns: total, Pb s, Pb p, K d, Ag d, Au d, O p.
-8.0: 0.39 0.18 0.00 0.00 0.00 0.01 0.07
-7.8: 0.57 0.27 0.00 0.00 0.00 0.01 0.11
-7.6: 0.38 0.18 0.00 0.00 0.01 0.00 0.08
-7.4: 0.13 0.06 0.00 0.00 0.00 0.00 0.03
-7.2: 0.26 0.12 0.00 0.00 0.00 0.01 0.04
-7.0: 0.28 0.13 0.00 0.00 0.01 0.01 0.04
-6.8: 0.13 0.06 0.00 0.00 0.00 0.00 0.02
-6.6: 0.05 0.02 0.00 0.00 0.00 0.00 0.01
-6.4: 0.01 0.00 0.00 0.00 0.00 0.00 0.00
-6.0: 0.03 0.00 0.00 0.00 0.00 0.01 0.01
-5.8: 0.13 0.00 0.01 0.00 0.00 0.03 0.05
-5.6: 0.14 0.00 0.01 0.00 0.00 0.04 0.06
-5.4: 0.22 0.00 0.01 0.00 0.01 0.05 0.09
-5.2: 0.31 0.01 0.01 0.00 0.03 0.06 0.12
-5.0: 0.35 0.00 0.02 0.00 0.04 0.06 0.13
-4.8: 0.51 0.00 0.03 0.00 0.08 0.07 0.18
-4.6: 0.63 0.01 0.03 0.00 0.12 0.07 0.22
-4.4: 0.55 0.00 0.03 0.00 0.09 0.07 0.19
-4.2: 0.64 0.00 0.03 0.00 0.09 0.12 0.21
-4.0: 0.74 0.01 0.03 0.00 0.14 0.12 0.23
-3.8: 0.73 0.01 0.03 0.00 0.16 0.10 0.22
-3.6: 0.89 0.01 0.04 0.00 0.23 0.11 0.25
-3.4: 0.88 0.01 0.03 0.00 0.27 0.10 0.23
-3.2: 1.04 0.01 0.03 0.00 0.39 0.12 0.23
-3.0: 1.16 0.01 0.03 0.00 0.43 0.15 0.27
-2.8: 1.15 0.01 0.03 0.00 0.21 0.30 0.32
-2.6: 1.27 0.01 0.03 0.00 0.10 0.43 0.40
-2.4: 1.11 0.01 0.03 0.00 0.07 0.25 0.47
-2.2: 1.00 0.01 0.03 0.00 0.07 0.11 0.51
-2.0: 0.94 0.01 0.03 0.01 0.06 0.07 0.50
-1.8: 0.99 0.02 0.03 0.01 0.07 0.07 0.53
-1.6: 0.86 0.03 0.02 0.00 0.08 0.07 0.42
-1.4: 0.81 0.03 0.02 0.00 0.10 0.08 0.37
-1.2: 0.72 0.02 0.02 0.00 0.08 0.09 0.33
-1.0: 0.63 0.02 0.01 0.00 0.08 0.09 0.29
-0.8: 0.69 0.02 0.01 0.00 0.07 0.13 0.31
-0.6: 0.65 0.02 0.01 0.00 0.04 0.14 0.28
-0.4: 0.56 0.03 0.01 0.00 0.05 0.09 0.24
-0.2: 0.37 0.02 0.01 0.00 0.04 0.06 0.16
0.0: 0.07 0.00 0.00 0.00 0.01 0.01 0.03
1.8: 0.04 0.01 0.00 0.00 0.00 0.00 0.01
2.0: 0.25 0.06 0.02 0.00 0.00 0.01 0.08
2.2: 0.39 0.09 0.02 0.00 0.01 0.01 0.13
2.4: 0.24 0.04 0.03 0.00 0.01 0.01 0.07
2.6: 0.23 0.02 0.04 0.00 0.01 0.01 0.05
2.8: 0.23 0.01 0.04 0.00 0.01 0.00 0.04
3.0: 0.17 0.01 0.03 0.00 0.01 0.00 0.03
3.2: 0.21 0.01 0.03 0.00 0.01 0.00 0.04
3.4: 0.29 0.01 0.04 0.00 0.01 0.01 0.05
3.6: 0.32 0.01 0.04 0.01 0.01 0.01 0.06
3.8: 0.32 0.02 0.04 0.01 0.01 0.01 0.06
4.0: 0.36 0.02 0.04 0.01 0.01 0.02 0.07
4.2: 0.36 0.02 0.05 0.01 0.01 0.02 0.07
4.4: 0.32 0.02 0.04 0.01 0.01 0.02 0.06
4.6: 0.29 0.02 0.04 0.01 0.01 0.01 0.05
4.8: 0.29 0.01 0.05 0.01 0.00 0.01 0.04
5.0: 0.33 0.01 0.06 0.01 0.00 0.01 0.04
5.2: 0.33 0.01 0.06 0.01 0.00 0.01 0.04
5.4: 0.31 0.01 0.05 0.01 0.00 0.01 0.04
5.6: 0.36 0.01 0.06 0.02 0.00 0.01 0.05
5.8: 0.39 0.01 0.07 0.02 0.00 0.01 0.05
6.0: 0.38 0.01 0.07 0.02 0.00 0.01 0.05
6.2: 0.37 0.01 0.06 0.03 0.00 0.01 0.05
6.4: 0.36 0.01 0.06 0.04 0.00 0.01 0.04
6.6: 0.38 0.01 0.06 0.05 0.00 0.01 0.04
6.8: 0.37 0.00 0.05 0.07 0.00 0.00 0.03
7.0: 0.39 0.00 0.05 0.09 0.00 0.00 0.03
7.2: 0.36 0.00 0.05 0.08 0.00 0.00 0.03
7.4: 0.38 0.00 0.05 0.07 0.00 0.00 0.03
7.6: 0.40 0.00 0.06 0.08 0.00 0.00 0.04
7.8: 0.46 0.00 0.07 0.10 0.00 0.00 0.04

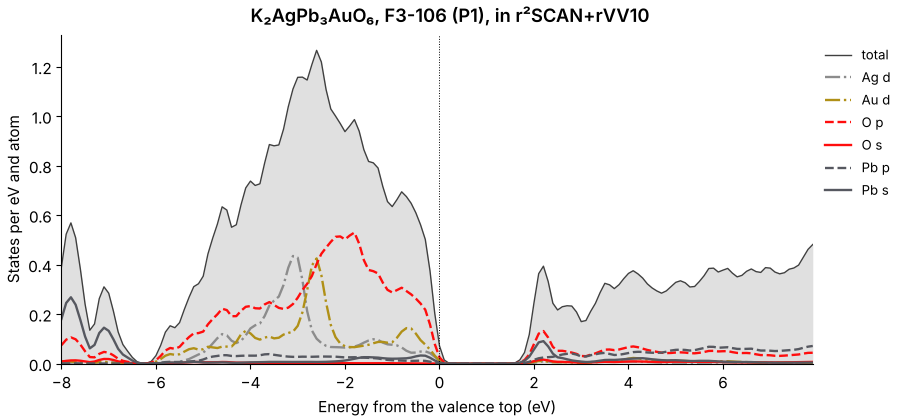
Density of states of F3-106, smeared by 0.1 eV. The gap on the k-mesh is 1.77 eV. The valence top has most weight on O p, and the conduction bottom on O p. No bands along a path were calculated for this cell of 52 atoms.

F3-20, an ordering of polymorph F3, has 52 atoms in the cell that was calculated.
Its relaxation, from the learned potential's structure, with the volume in Å³/atom, the pressure in GPa, the largest force in eV/Å and the energy in meV/atom above the last step's:
18.012 +1.57 0.436 +2.71
18.375 +0.58 0.435 +2.86
18.177 +0.04 0.065 +0.03
18.179 -0.07 0.072 +0.10
18.167 0.00 0.033 0.00
Relaxed:
P1; a 5.954, b 6.950, c 23.105, α 85.3, β 83.7, γ 85.4
K 0.622 0.760 0.877
K 0.122 0.753 0.876
K 0.874 0.245 0.624
K 0.371 0.251 0.625
K 0.120 0.759 0.376
K 0.620 0.762 0.376
K 0.369 0.269 0.128
K 0.872 0.261 0.126
Ag 0.997 0.010 0.001
Ag 0.247 0.504 0.750
Ag 0.621 0.262 0.376
Ag 0.868 0.762 0.127
Pb 0.720 0.228 0.787
Pb 0.524 0.286 0.966
Pb 0.247 0.004 0.751
Pb 0.959 0.728 0.539
Pb 0.774 0.780 0.715
Pb 0.496 0.508 0.500
Pb 0.201 0.232 0.289
Pb 0.041 0.289 0.462
Pb 0.746 0.012 0.251
Pb 0.461 0.730 0.038
Pb 0.290 0.793 0.214
Pb 0.996 0.510 0.002
Au 0.121 0.256 0.876
Au 0.375 0.749 0.627
Au 0.496 0.008 0.500
Au 0.746 0.512 0.251
O 0.890 0.435 0.919
O 0.353 0.078 0.834
O 0.824 0.788 0.978
O 0.420 0.726 0.775
O 0.342 0.590 0.962
O 0.902 0.924 0.791
O 0.142 0.928 0.668
O 0.608 0.571 0.584
O 0.074 0.282 0.726
O 0.664 0.224 0.524
O 0.592 0.084 0.711
O 0.151 0.427 0.540
O 0.379 0.443 0.419
O 0.863 0.079 0.333
O 0.327 0.792 0.477
O 0.912 0.728 0.275
O 0.841 0.587 0.461
O 0.401 0.933 0.292
O 0.629 0.945 0.170
O 0.108 0.583 0.083
O 0.579 0.296 0.228
O 0.168 0.230 0.026
O 0.091 0.091 0.211
O 0.650 0.430 0.042
K has 6 O at 2.62–2.83 Å; Ag has 2 O at 2.05–2.07 Å; Pb has 4 or 6 O at 2.17–2.59 Å; Au has 2 O at 2.01–2.02 Å.
By those neighbours, the K polyhedra share faces with one another and form chains; no two Ag share an anion; the Pb polyhedra share edges with one another and form chains; no two Au share an anion. All the bonds between cations and anions together form a three-dimensional network.

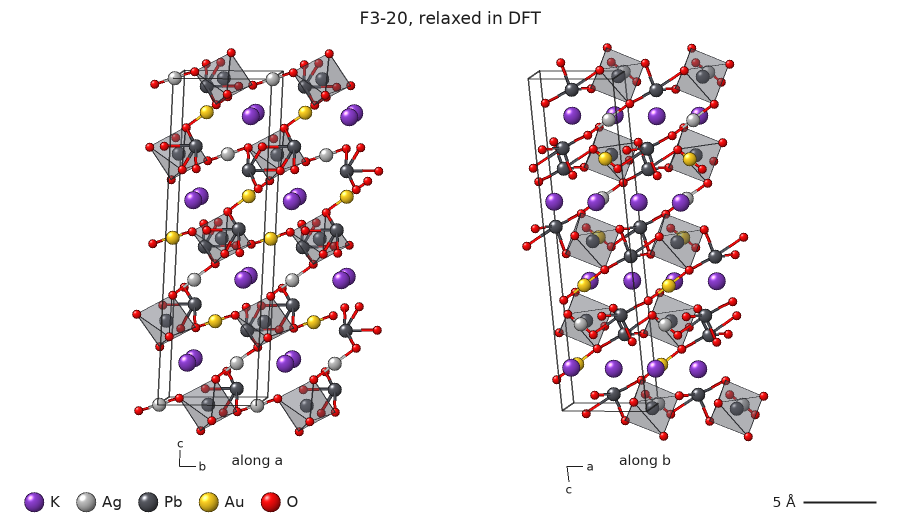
F3-20, relaxed in DFT, seen along a (left) and along b (right), with its conventional cell outlined. Polyhedra are drawn round Pb where four to nine neighbours enclose it, and the bonds of K are left out.

Volume 18.17 Å³/atom. Energy +0.9 meV/atom above DFT's lowest, where the learned potential had +1.1 above its own lowest of these.
On the final k-mesh, 4×4×1, the largest force is 0.020 eV/Å.
The gap is 1.73 eV, and the smallest direct one 1.84 eV.
The valence top lies at k = (0.500, 0.250, 0.000) in the calculated cell's axes, and is 34% O p, 24% Ag d, 22% Au d, 10% Pb s and 4% Au s. Its inverse masses along x, y and z are 1.02, 0.45 and 1.45 per electron mass.
The conduction bottom lies at k = (0.000, 0.500, 0.000) in the calculated cell's axes, and is 38% O p, 34% Pb s, 9% K s, 7% O s and 5% Pb p. Its inverse masses along x, y and z are 1.22, 1.94 and 1.77 per electron mass.
The relaxation and the bands in r²SCAN+rVV10 took 17857 s on 16 CPU cores (Intel(R) Xeon(R) Processor).
In our DFT code, on that code's own k-mesh, r²SCAN without rVV10 gives a gap of 2.02 eV and the hybrid with 19.1% exact exchange 3.28 eV. That share is 1/ε∞, with ε∞ = 5.23 from r²SCAN's linear response for F3-1. Adding the shift gives 3.00 eV.
The bands nearest the valence top, in eV from it:
Γ: -0.59 -0.57 -0.51 -0.43 -0.41 -0.39 -0.35 -0.12 2.04 2.06 2.10 2.36 2.37 2.48 2.70 2.71
X: -0.59 -0.59 -0.51 -0.47 -0.41 -0.36 -0.24 -0.20 2.02 2.05 2.14 2.26 2.48 2.52 2.62 2.72
Y: -0.67 -0.65 -0.48 -0.46 -0.43 -0.20 -0.19 -0.10 1.73 2.13 2.14 2.24 2.28 2.35 2.42 2.54
Z: -0.57 -0.52 -0.39 -0.25 -0.24 -0.20 -0.07 -0.05 2.21 2.25 2.26 2.30 2.83 2.96 2.98 3.02
R: -0.69 -0.67 -0.66 -0.59 -0.41 -0.31 -0.23 -0.05 2.00 2.21 2.24 2.28 2.53 2.62 2.65 2.97
T: -0.73 -0.66 -0.64 -0.62 -0.45 -0.27 -0.14 -0.11 2.07 2.11 2.23 2.30 2.53 2.60 2.75 2.89
U: -0.52 -0.50 -0.48 -0.39 -0.20 -0.17 -0.15 0.04 2.21 2.24 2.27 2.30 2.88 2.91 2.98 3.03
V: -0.69 -0.55 -0.53 -0.51 -0.39 -0.25 -0.14 -0.12 1.82 1.91 2.24 2.27 2.29 2.37 2.40 2.53
0.2 of the way from Γ to X: -0.59 -0.57 -0.51 -0.44 -0.41 -0.38 -0.34 -0.12 2.03 2.06 2.10 2.35 2.37 2.50 2.68 2.73
0.4 of the way from Γ to X: -0.59 -0.58 -0.51 -0.45 -0.41 -0.37 -0.33 -0.14 2.03 2.06 2.10 2.32 2.39 2.53 2.64 2.74
0.6 of the way from Γ to X: -0.59 -0.58 -0.51 -0.46 -0.41 -0.36 -0.30 -0.16 2.02 2.06 2.12 2.29 2.42 2.55 2.61 2.73
0.8 of the way from Γ to X: -0.59 -0.58 -0.51 -0.46 -0.41 -0.36 -0.26 -0.18 2.02 2.06 2.13 2.27 2.45 2.54 2.61 2.72
0.2 of the way from Y to Γ: -0.68 -0.57 -0.50 -0.45 -0.42 -0.26 -0.17 -0.13 1.79 2.13 2.16 2.18 2.24 2.36 2.48 2.65
0.4 of the way from Y to Γ: -0.67 -0.56 -0.47 -0.44 -0.39 -0.31 -0.21 -0.17 1.94 2.05 2.15 2.17 2.32 2.41 2.51 2.79
0.6 of the way from Y to Γ: -0.63 -0.57 -0.51 -0.45 -0.33 -0.30 -0.26 -0.22 1.97 2.08 2.17 2.20 2.42 2.44 2.50 2.85
0.8 of the way from Y to Γ: -0.62 -0.56 -0.53 -0.44 -0.39 -0.35 -0.30 -0.16 1.97 2.12 2.13 2.29 2.38 2.50 2.59 2.81
0.2 of the way from Γ to Z: -0.59 -0.57 -0.52 -0.46 -0.39 -0.35 -0.32 -0.12 2.02 2.08 2.16 2.35 2.49 2.51 2.55 2.88
0.4 of the way from Γ to Z: -0.59 -0.54 -0.52 -0.39 -0.35 -0.30 -0.26 -0.13 2.05 2.08 2.29 2.35 2.44 2.59 2.81 2.94
0.6 of the way from Γ to Z: -0.59 -0.53 -0.47 -0.35 -0.24 -0.22 -0.20 -0.12 2.11 2.15 2.26 2.35 2.60 2.69 2.92 3.12
0.8 of the way from Γ to Z: -0.57 -0.52 -0.42 -0.29 -0.22 -0.20 -0.12 -0.07 2.18 2.22 2.25 2.32 2.76 2.87 2.93 3.09
0.2 of the way from R to Γ: -0.65 -0.61 -0.54 -0.45 -0.41 -0.28 -0.20 -0.10 2.06 2.10 2.26 2.32 2.45 2.63 2.68 2.81
0.4 of the way from R to Γ: -0.64 -0.59 -0.43 -0.39 -0.28 -0.25 -0.18 -0.15 1.99 2.20 2.25 2.33 2.35 2.47 2.65 2.77
0.6 of the way from R to Γ: -0.66 -0.57 -0.44 -0.38 -0.29 -0.25 -0.18 -0.15 2.02 2.14 2.15 2.21 2.45 2.49 2.62 2.66
0.8 of the way from R to Γ: -0.61 -0.56 -0.55 -0.43 -0.37 -0.28 -0.25 -0.16 2.02 2.07 2.14 2.24 2.44 2.52 2.61 2.68
0.2 of the way from Γ to T: -0.60 -0.56 -0.55 -0.42 -0.35 -0.28 -0.25 -0.17 2.02 2.07 2.15 2.27 2.41 2.48 2.64 2.70
0.4 of the way from Γ to T: -0.66 -0.57 -0.44 -0.38 -0.29 -0.25 -0.19 -0.15 2.05 2.08 2.16 2.22 2.48 2.54 2.59 2.62
0.6 of the way from Γ to T: -0.59 -0.54 -0.52 -0.43 -0.27 -0.25 -0.17 -0.14 1.99 2.20 2.22 2.29 2.45 2.52 2.58 2.75
0.8 of the way from Γ to T: -0.69 -0.65 -0.55 -0.46 -0.35 -0.27 -0.20 -0.12 2.00 2.21 2.26 2.31 2.46 2.58 2.65 2.87
0.2 of the way from U to Γ: -0.53 -0.51 -0.48 -0.38 -0.24 -0.19 -0.15 0.01 2.17 2.22 2.26 2.31 2.82 2.84 2.95 3.05
0.4 of the way from U to Γ: -0.55 -0.52 -0.50 -0.38 -0.30 -0.27 -0.19 -0.06 2.10 2.16 2.28 2.31 2.65 2.71 2.82 3.12
0.6 of the way from U to Γ: -0.57 -0.54 -0.51 -0.41 -0.39 -0.33 -0.26 -0.10 2.04 2.10 2.31 2.35 2.40 2.59 2.85 2.96
0.8 of the way from U to Γ: -0.59 -0.57 -0.52 -0.45 -0.41 -0.36 -0.32 -0.12 2.03 2.07 2.16 2.34 2.48 2.52 2.56 2.87
0.2 of the way from Γ to V: -0.62 -0.57 -0.53 -0.47 -0.38 -0.35 -0.30 -0.16 1.97 2.13 2.15 2.26 2.35 2.54 2.61 2.79
0.4 of the way from Γ to V: -0.62 -0.57 -0.55 -0.45 -0.34 -0.28 -0.25 -0.23 1.98 2.08 2.15 2.23 2.35 2.46 2.57 2.81
0.6 of the way from Γ to V: -0.66 -0.59 -0.52 -0.44 -0.36 -0.30 -0.21 -0.17 1.97 2.07 2.10 2.12 2.33 2.46 2.52 2.75
0.8 of the way from Γ to V: -0.67 -0.58 -0.50 -0.46 -0.43 -0.23 -0.20 -0.12 1.86 1.98 2.16 2.22 2.27 2.42 2.47 2.62
The density of states per eV and atom, smeared by 0.1 eV, against the energy in eV from the valence top. An orbital's share counts only what lies in the atoms' spheres. Energies with no states are left out. Columns: total, O p, K s, K d, Ag d, Au d, Pb s, Pb p.
-8.0: 0.36 0.07 0.00 0.00 0.00 0.01 0.17 0.00
-7.8: 0.67 0.13 0.00 0.00 0.00 0.01 0.31 0.00
-7.6: 0.43 0.09 0.00 0.00 0.00 0.01 0.20 0.00
-7.4: 0.06 0.01 0.00 0.00 0.00 0.00 0.03 0.00
-7.2: 0.25 0.04 0.00 0.00 0.00 0.01 0.12 0.00
-7.0: 0.36 0.05 0.00 0.00 0.01 0.01 0.17 0.00
-6.8: 0.13 0.02 0.00 0.00 0.00 0.00 0.06 0.00
-6.6: 0.01 0.00 0.00 0.00 0.00 0.00 0.00 0.00
-6.0: 0.01 0.01 0.00 0.00 0.00 0.00 0.00 0.00
-5.8: 0.10 0.04 0.00 0.00 0.00 0.02 0.00 0.00
-5.6: 0.22 0.09 0.00 0.00 0.01 0.05 0.01 0.01
-5.4: 0.20 0.08 0.00 0.00 0.01 0.05 0.01 0.01
-5.2: 0.22 0.09 0.00 0.00 0.01 0.05 0.01 0.01
-5.0: 0.31 0.12 0.00 0.00 0.04 0.05 0.00 0.02
-4.8: 0.62 0.22 0.00 0.00 0.09 0.09 0.00 0.03
-4.6: 0.66 0.24 0.00 0.00 0.10 0.08 0.00 0.04
-4.4: 0.55 0.20 0.00 0.00 0.08 0.08 0.00 0.03
-4.2: 0.53 0.18 0.00 0.00 0.07 0.10 0.00 0.03
-4.0: 0.74 0.24 0.00 0.00 0.13 0.14 0.00 0.03
-3.8: 0.75 0.24 0.00 0.00 0.15 0.10 0.00 0.04
-3.6: 0.86 0.26 0.00 0.00 0.20 0.11 0.01 0.04
-3.4: 0.93 0.23 0.00 0.00 0.27 0.12 0.01 0.03
-3.2: 0.96 0.21 0.00 0.00 0.35 0.12 0.01 0.03
-3.0: 1.18 0.23 0.00 0.00 0.48 0.17 0.01 0.02
-2.8: 1.17 0.30 0.01 0.00 0.23 0.32 0.01 0.03
-2.6: 1.40 0.44 0.01 0.00 0.15 0.45 0.01 0.03
-2.4: 1.11 0.50 0.01 0.00 0.09 0.19 0.01 0.03
-2.2: 1.00 0.52 0.00 0.00 0.07 0.09 0.01 0.03
-2.0: 0.90 0.48 0.00 0.01 0.07 0.06 0.01 0.02
-1.8: 1.01 0.55 0.01 0.01 0.07 0.07 0.02 0.03
-1.6: 0.97 0.49 0.00 0.00 0.08 0.08 0.03 0.03
-1.4: 0.70 0.31 0.00 0.00 0.08 0.08 0.03 0.02
-1.2: 0.70 0.31 0.00 0.00 0.10 0.09 0.02 0.02
-1.0: 0.64 0.28 0.00 0.00 0.09 0.08 0.02 0.01
-0.8: 0.62 0.27 0.00 0.00 0.06 0.10 0.02 0.01
-0.6: 0.66 0.29 0.00 0.00 0.06 0.13 0.02 0.01
-0.4: 0.53 0.22 0.00 0.00 0.05 0.09 0.03 0.01
-0.2: 0.41 0.17 0.00 0.00 0.04 0.07 0.02 0.01
0.0: 0.10 0.04 0.00 0.00 0.01 0.02 0.01 0.00
1.8: 0.02 0.00 0.00 0.00 0.00 0.00 0.00 0.00
2.0: 0.22 0.06 0.00 0.00 0.00 0.00 0.04 0.02
2.2: 0.42 0.13 0.01 0.00 0.01 0.01 0.09 0.03
2.4: 0.32 0.09 0.00 0.00 0.01 0.01 0.06 0.03
2.6: 0.24 0.06 0.00 0.00 0.01 0.01 0.02 0.04
2.8: 0.18 0.04 0.00 0.00 0.01 0.00 0.01 0.03
3.0: 0.14 0.03 0.00 0.00 0.00 0.00 0.01 0.02
3.2: 0.15 0.03 0.00 0.00 0.00 0.00 0.01 0.02
3.4: 0.34 0.06 0.00 0.01 0.01 0.01 0.02 0.05
3.6: 0.36 0.07 0.00 0.01 0.01 0.01 0.02 0.04
3.8: 0.27 0.05 0.00 0.00 0.01 0.01 0.01 0.03
4.0: 0.38 0.07 0.00 0.01 0.01 0.02 0.02 0.04
4.2: 0.35 0.07 0.00 0.01 0.01 0.03 0.02 0.04
4.4: 0.27 0.05 0.00 0.01 0.01 0.02 0.02 0.03
4.6: 0.22 0.03 0.01 0.00 0.00 0.01 0.01 0.03
4.8: 0.30 0.04 0.01 0.01 0.00 0.01 0.02 0.05
5.0: 0.38 0.05 0.01 0.01 0.01 0.01 0.01 0.06
5.2: 0.27 0.04 0.01 0.01 0.00 0.01 0.01 0.05
5.4: 0.32 0.04 0.01 0.01 0.00 0.01 0.01 0.06
5.6: 0.43 0.05 0.01 0.02 0.00 0.01 0.01 0.09
5.8: 0.40 0.05 0.01 0.02 0.00 0.01 0.01 0.08
6.0: 0.36 0.05 0.01 0.02 0.00 0.01 0.01 0.07
6.2: 0.33 0.04 0.00 0.03 0.00 0.01 0.00 0.06
6.4: 0.41 0.05 0.01 0.04 0.00 0.01 0.01 0.08
6.6: 0.42 0.05 0.02 0.05 0.00 0.01 0.01 0.07
6.8: 0.35 0.03 0.03 0.08 0.00 0.00 0.00 0.05
7.0: 0.42 0.03 0.03 0.11 0.00 0.00 0.00 0.05
7.2: 0.36 0.03 0.03 0.09 0.00 0.00 0.00 0.05
7.4: 0.36 0.03 0.03 0.09 0.00 0.00 0.00 0.05
7.6: 0.41 0.04 0.03 0.09 0.00 0.00 0.00 0.05
7.8: 0.47 0.05 0.04 0.10 0.00 0.00 0.00 0.07
8.0: 0.41 0.04 0.03 0.09 0.00 0.00 0.00 0.06
8.2: 0.41 0.04 0.02 0.08 0.00 0.00 0.00 0.07
8.4: 0.52 0.05 0.02 0.09 0.00 0.00 0.01 0.10
8.6: 0.45 0.04 0.02 0.10 0.00 0.00 0.00 0.07
8.8: 0.43 0.03 0.02 0.11 0.00 0.00 0.00 0.06
9.0: 0.54 0.04 0.02 0.16 0.00 0.00 0.01 0.06
9.2: 0.64 0.05 0.04 0.17 0.00 0.00 0.01 0.07
9.4: 0.57 0.05 0.03 0.15 0.00 0.00 0.00 0.06
9.6: 0.68 0.06 0.03 0.21 0.00 0.00 0.00 0.07
9.8: 0.72 0.06 0.04 0.26 0.00 0.00 0.00 0.06
10.0: 0.75 0.06 0.05 0.29 0.00 0.00 0.00 0.06
10.2: 0.92 0.07 0.06 0.38 0.00 0.00 0.00 0.06
10.4: 0.70 0.06 0.03 0.30 0.00 0.00 0.00 0.05
10.6: 0.59 0.05 0.02 0.22 0.00 0.00 0.00 0.05
10.8: 0.72 0.06 0.03 0.23 0.00 0.00 0.00 0.08
11.0: 0.66 0.05 0.03 0.19 0.00 0.00 0.00 0.07
11.2: 0.49 0.03 0.02 0.14 0.00 0.00 0.00 0.05

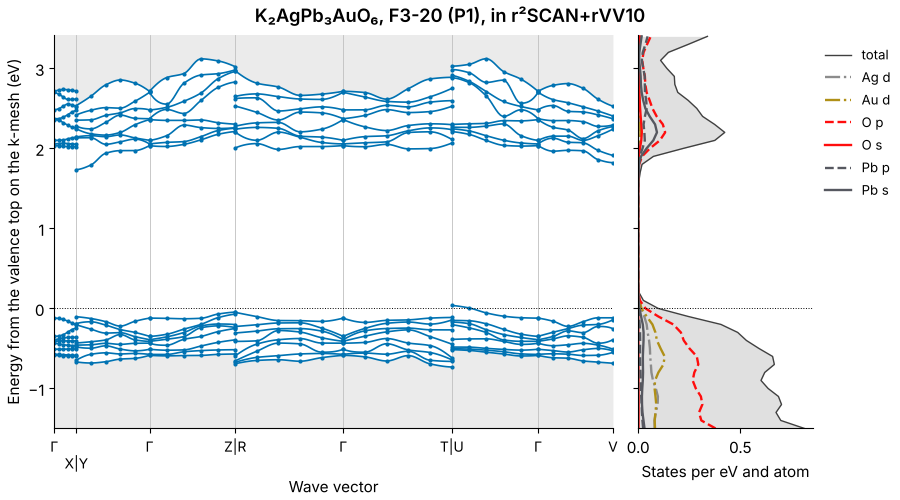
Bands and density of states of F3-20, in its cell of 52 atoms. The gap is 1.73 eV on the k-mesh, which misses an edge, and 1.70 eV along this path. On the mesh the valence top has most weight on O p, and the conduction bottom on O p. Dots are calculated levels and lines join them in order of energy; only 16 bands round the valence top were kept, and any others lie in the grey areas.

F3-38, an ordering of polymorph F3, has 52 atoms in the cell that was calculated.
Its relaxation, from the learned potential's structure, with the volume in Å³/atom, the pressure in GPa, the largest force in eV/Å and the energy in meV/atom above the last step's:
18.704 -4.76 2.074 +134.23
18.332 -4.06 2.067 +130.95
18.448 -4.09 2.037 +106.40
18.511 -3.87 1.862 +80.56
18.432 -3.12 1.480 +51.66
18.250 -2.25 1.174 +35.80
18.238 -1.00 1.715 +22.82
18.144 -0.07 0.946 +13.30
18.084 +0.32 1.176 +9.33
18.026 +0.53 1.274 +6.43
18.059 +0.78 1.530 +6.05
18.052 +0.69 1.568 +6.73
18.135 +0.13 0.636 +3.65
18.200 -0.15 2.104 +7.03
18.095 +0.06 1.657 +3.78
18.242 -0.12 1.048 +2.65
18.141 +0.28 1.675 +7.66
18.242 -0.11 1.047 +2.65
17.879 +0.93 1.057 +3.27
18.159 +0.06 0.082 +0.05
18.157 +0.04 0.032 0.00
Relaxed:
P1; a 5.950, b 6.946, c 23.115, α 85.3, β 83.7, γ 85.5
K 0.622 0.759 0.876
K 0.122 0.759 0.876
K 0.872 0.250 0.625
K 0.372 0.243 0.624
K 0.121 0.759 0.376
K 0.621 0.758 0.376
K 0.370 0.270 0.127
K 0.871 0.269 0.127
Ag 0.996 0.013 0.002
Ag 0.122 0.259 0.876
Ag 0.248 0.502 0.750
Ag 0.621 0.258 0.376
Pb 0.712 0.224 0.787
Pb 0.532 0.292 0.965
Pb 0.247 0.003 0.751
Pb 0.960 0.727 0.538
Pb 0.775 0.778 0.716
Pb 0.497 0.506 0.501
Pb 0.203 0.230 0.289
Pb 0.040 0.287 0.462
Pb 0.747 0.011 0.252
Pb 0.469 0.737 0.037
Pb 0.284 0.790 0.214
Pb 0.997 0.513 0.001
Au 0.371 0.745 0.627
Au 0.497 0.007 0.500
Au 0.747 0.510 0.252
Au 0.869 0.769 0.125
O 0.884 0.439 0.920
O 0.360 0.079 0.832
O 0.825 0.793 0.977
O 0.418 0.723 0.776
O 0.342 0.593 0.961
O 0.901 0.924 0.791
O 0.139 0.925 0.669
O 0.606 0.568 0.584
O 0.077 0.280 0.726
O 0.666 0.222 0.523
O 0.593 0.081 0.710
O 0.151 0.425 0.540
O 0.380 0.441 0.419
O 0.863 0.076 0.333
O 0.327 0.790 0.477
O 0.916 0.726 0.275
O 0.841 0.586 0.461
O 0.402 0.931 0.291
O 0.635 0.947 0.168
O 0.102 0.589 0.084
O 0.579 0.294 0.228
O 0.168 0.235 0.026
O 0.092 0.091 0.212
O 0.651 0.433 0.041
K has 6 O at 2.62–2.83 Å; Ag has 2 O at 2.05–2.06 Å; Pb has 4 or 6 O at 2.17–2.58 Å; Au has 2 O at 2.01–2.02 Å.
By those neighbours, the K polyhedra share faces with one another and form chains; no two Ag share an anion; the Pb polyhedra share edges with one another and form chains; no two Au share an anion. All the bonds between cations and anions together form a three-dimensional network.

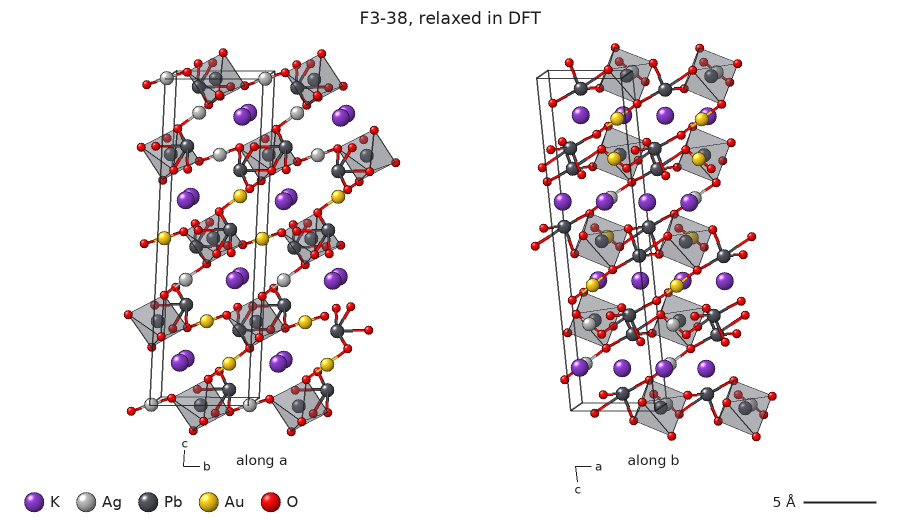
F3-38, relaxed in DFT, seen along a (left) and along b (right), with its conventional cell outlined. Polyhedra are drawn round Pb where four to nine neighbours enclose it, and the bonds of K are left out.

Volume 18.16 Å³/atom. Energy +1.7 meV/atom above DFT's lowest, where the learned potential had +2.0 above its own lowest of these.
On the final k-mesh, 4×4×1, the largest force is 0.036 eV/Å.
The gap is 1.72 eV, and the smallest direct one 1.83 eV.
The valence top lies at k = (0.500, 0.250, 0.000) in the calculated cell's axes, and is 33% O p, 24% Ag d, 22% Au d, 10% Pb s and 4% Au s. Its inverse masses along x, y and z are 1.01, 0.46 and 1.48 per electron mass.
The conduction bottom lies at k = (0.000, 0.500, 0.000) in the calculated cell's axes, and is 38% O p, 34% Pb s, 9% K s, 7% O s and 5% Pb p. Its inverse masses along x, y and z are 1.21, 1.91 and 1.69 per electron mass.
The relaxation and the bands in r²SCAN+rVV10 took 8479 s on 16 CPU cores (AMD EPYC), not counting earlier runs of it.
In our DFT code, on that code's own k-mesh, r²SCAN without rVV10 gives a gap of 1.99 eV and the hybrid with 19.1% exact exchange 3.26 eV. That share is 1/ε∞, with ε∞ = 5.23 from r²SCAN's linear response for F3-1. Adding the shift gives 2.99 eV.
The density of states per eV and atom, smeared by 0.1 eV, against the energy in eV from the valence top. An orbital's share counts only what lies in the atoms' spheres. Energies with no states are left out. Columns: total, Pb s, Pb p, K d, Ag d, O p, Au d.
-8.0: 0.37 0.17 0.00 0.00 0.00 0.07 0.01
-7.8: 0.66 0.31 0.00 0.00 0.00 0.12 0.01
-7.6: 0.42 0.19 0.00 0.00 0.00 0.09 0.00
-7.4: 0.07 0.03 0.00 0.00 0.00 0.01 0.00
-7.2: 0.26 0.12 0.00 0.00 0.00 0.04 0.01
-7.0: 0.35 0.16 0.00 0.00 0.01 0.05 0.01
-6.8: 0.13 0.06 0.00 0.00 0.00 0.02 0.00
-6.6: 0.01 0.00 0.00 0.00 0.00 0.00 0.00
-6.0: 0.02 0.00 0.00 0.00 0.00 0.01 0.00
-5.8: 0.10 0.00 0.00 0.00 0.00 0.04 0.02
-5.6: 0.20 0.01 0.01 0.00 0.01 0.08 0.05
-5.4: 0.26 0.01 0.01 0.00 0.01 0.11 0.06
-5.2: 0.19 0.00 0.01 0.00 0.01 0.07 0.04
-5.0: 0.33 0.00 0.02 0.00 0.05 0.12 0.05
-4.8: 0.62 0.00 0.03 0.00 0.09 0.22 0.09
-4.6: 0.63 0.00 0.04 0.00 0.10 0.22 0.08
-4.4: 0.57 0.00 0.03 0.00 0.08 0.20 0.07
-4.2: 0.55 0.00 0.03 0.00 0.07 0.19 0.10
-4.0: 0.72 0.00 0.03 0.00 0.13 0.23 0.13
-3.8: 0.78 0.00 0.04 0.00 0.17 0.24 0.10
-3.6: 0.87 0.01 0.04 0.00 0.20 0.26 0.11
-3.4: 0.91 0.01 0.03 0.00 0.27 0.23 0.12
-3.2: 0.97 0.01 0.03 0.00 0.36 0.21 0.12
-3.0: 1.18 0.01 0.02 0.00 0.47 0.23 0.18
-2.8: 1.17 0.01 0.03 0.00 0.24 0.31 0.31
-2.6: 1.36 0.01 0.03 0.00 0.13 0.44 0.43
-2.4: 1.12 0.01 0.03 0.00 0.08 0.50 0.20
-2.2: 0.98 0.01 0.03 0.00 0.06 0.51 0.10
-2.0: 0.91 0.01 0.02 0.01 0.06 0.49 0.07
-1.8: 1.03 0.02 0.03 0.01 0.07 0.56 0.07
-1.6: 0.97 0.03 0.03 0.00 0.09 0.48 0.08
-1.4: 0.70 0.02 0.02 0.00 0.08 0.31 0.08
-1.2: 0.69 0.02 0.02 0.00 0.09 0.31 0.09
-1.0: 0.63 0.02 0.01 0.00 0.08 0.28 0.09
-0.8: 0.65 0.02 0.01 0.00 0.07 0.29 0.11
-0.6: 0.64 0.02 0.01 0.00 0.05 0.28 0.13
-0.4: 0.56 0.03 0.01 0.00 0.06 0.24 0.09
-0.2: 0.37 0.02 0.01 0.00 0.04 0.16 0.06
0.0: 0.10 0.01 0.00 0.00 0.01 0.03 0.02
1.8: 0.02 0.00 0.00 0.00 0.00 0.01 0.00
2.0: 0.23 0.04 0.02 0.00 0.00 0.06 0.01
2.2: 0.41 0.09 0.03 0.00 0.01 0.13 0.01
2.4: 0.32 0.06 0.03 0.00 0.01 0.09 0.01
2.6: 0.24 0.02 0.04 0.00 0.01 0.05 0.01
2.8: 0.18 0.01 0.03 0.00 0.01 0.04 0.01
3.0: 0.14 0.01 0.02 0.00 0.00 0.02 0.00
3.2: 0.15 0.01 0.02 0.00 0.00 0.03 0.00
3.4: 0.34 0.02 0.05 0.01 0.01 0.06 0.01
3.6: 0.35 0.02 0.04 0.01 0.01 0.07 0.01
3.8: 0.29 0.02 0.03 0.00 0.01 0.06 0.01
4.0: 0.38 0.02 0.04 0.01 0.01 0.07 0.02
4.2: 0.35 0.02 0.04 0.01 0.01 0.07 0.02
4.4: 0.25 0.02 0.03 0.01 0.01 0.05 0.02
4.6: 0.22 0.01 0.03 0.00 0.00 0.04 0.01
4.8: 0.30 0.02 0.05 0.01 0.00 0.04 0.01
5.0: 0.37 0.01 0.06 0.01 0.01 0.05 0.01
5.2: 0.28 0.01 0.05 0.01 0.00 0.04 0.01
5.4: 0.31 0.01 0.06 0.01 0.00 0.04 0.01
5.6: 0.43 0.01 0.09 0.02 0.00 0.05 0.01
5.8: 0.40 0.01 0.08 0.02 0.00 0.05 0.01
6.0: 0.36 0.01 0.07 0.02 0.00 0.05 0.01
6.2: 0.32 0.00 0.06 0.03 0.00 0.04 0.01
6.4: 0.40 0.01 0.08 0.04 0.00 0.05 0.01
6.6: 0.42 0.01 0.07 0.06 0.00 0.05 0.01
6.8: 0.36 0.00 0.05 0.08 0.00 0.03 0.00
7.0: 0.43 0.00 0.05 0.11 0.00 0.03 0.00
7.2: 0.36 0.00 0.05 0.09 0.00 0.03 0.00
7.4: 0.36 0.00 0.05 0.09 0.00 0.03 0.00
7.6: 0.40 0.00 0.05 0.09 0.00 0.03 0.00
7.8: 0.45 0.00 0.07 0.10 0.00 0.04 0.00
8.0: 0.40 0.00 0.06 0.09 0.00 0.04 0.00

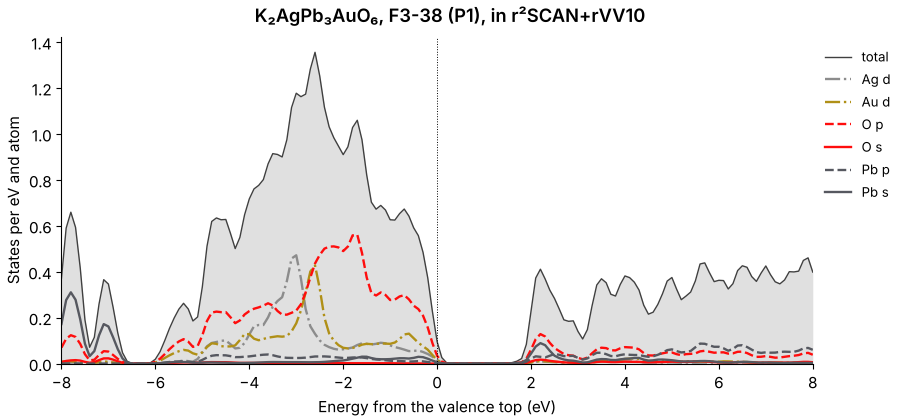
Density of states of F3-38, smeared by 0.1 eV. The gap on the k-mesh is 1.72 eV. The valence top has most weight on O p, and the conduction bottom on O p. No bands along a path were calculated for this cell of 52 atoms.

S207, an ordered state, has 26 atoms in the cell that was calculated.
Relaxed:
P21; a 6.686, b 11.846, c 6.995, α 90.0, β 117.4, γ 90.0
K 2a 0.309 0.261 0.509
K 2a 0.618 0.010 0.493
Ag 2a 0.127 0.990 0.996
Pb 2a 0.968 0.257 0.794
Pb 2a 0.694 0.259 0.219
Pb 2a 0.129 0.004 0.497
Au 2a 0.629 0.984 0.994
O 2a 0.166 0.397 0.738
O 2a 0.196 0.084 0.263
O 2a 0.684 0.342 0.508
O 2a 0.435 0.078 0.742
O 2a 0.935 0.153 0.509
O 2a 0.946 0.399 0.281
K has 6 O at 2.60–2.93 Å; Ag has 2 O at 2.03–2.07 Å; Pb has 3 or 6 O at 2.11–2.30 Å; Au has 2 O at 1.98–2.02 Å.
By those neighbours, the K polyhedra share corners, edges and faces with one another and form sheets; no two Ag share an anion; the Pb polyhedra share corners and edges with one another and form chains; no two Au share an anion. All the bonds between cations and anions together form a three-dimensional network.
Volume 18.91 Å³/atom. Energy +30.9 meV/atom above DFT's lowest, where the learned potential had +27.3 above its own lowest of these.
On the final k-mesh, 4×4×2, the largest force is 0.060 eV/Å.
The gap is 1.76 eV, and the smallest direct one 1.89 eV.
The valence top lies at Γ, and is 33% O p, 32% Ag d, 17% Au d, 7% Au s and 5% Pb s. Its inverse masses along x, y and z are 0.91, 0.22 and 0.28 per electron mass.
The conduction bottom lies at B, and is 38% O p, 36% Pb s, 7% Pb p, 7% O s and 5% K s. Its inverse masses along x, y and z are -1.01, 0.88 and 1.69 per electron mass.
The relaxation and the bands in r²SCAN+rVV10 took 4662 s on 16 CPU cores (Intel(R) Xeon(R) Processor).
In our DFT code, on that code's own k-mesh, r²SCAN without rVV10 gives a gap of 1.76 eV and the hybrid with 19.1% exact exchange 2.97 eV. That share is 1/ε∞, with ε∞ = 5.23 from r²SCAN's linear response for F3-1, since this one's own ε∞ wasn't calculated. Adding the shift gives 2.97 eV.

S30, an ordered state, has 26 atoms in the cell that was calculated.
Its relaxation, from the learned potential's structure, with the volume in Å³/atom, the pressure in GPa, the largest force in eV/Å and the energy in meV/atom above the last step's:
17.940 +1.61 0.520 +3.50
18.301 +0.74 0.511 +3.89
18.021 +0.66 0.218 +0.65
18.083 -0.16 0.077 +0.16
18.071 -0.02 0.017 0.00
Relaxed:
P1; a 6.146, b 6.734, c 11.993, α 98.4, β 96.8, γ 104.2
K 0.572 0.422 0.275
K 0.824 0.387 0.838
K 0.571 0.935 0.272
K 0.820 0.888 0.831
Ag 0.054 0.091 0.423
Ag 0.732 0.816 0.557
Pb 0.368 0.042 0.963
Pb 0.001 0.248 0.126
Pb 0.132 0.602 0.406
Pb 0.301 0.114 0.630
Pb 0.390 0.552 0.985
Pb 0.001 0.754 0.127
Au 0.294 0.639 0.732
Au 0.763 0.313 0.560
O 0.948 0.778 0.302
O 0.111 0.734 0.961
O 0.199 0.906 0.746
O 0.261 0.572 0.166
O 0.770 0.436 0.080
O 0.765 0.935 0.081
O 0.955 0.288 0.303
O 0.114 0.239 0.958
O 0.665 0.077 0.648
O 0.404 0.389 0.759
O 0.259 0.070 0.154
O 0.817 0.556 0.481
K has 5 or 6 O at 2.63–3.04 Å; Ag has 2 O at 2.07–2.28 Å; Pb has 3 to 6 O at 2.14–2.62 Å; Au has 2 O at 1.99–2.04 Å; Ag–Pb contacts of 2.71 Å.
By those neighbours, the K polyhedra share corners and edges with one another and form chains; no two Ag share an anion; the Pb polyhedra share corners and edges with one another and form chains; no two Au share an anion. All the bonds between cations and anions together form a three-dimensional network.

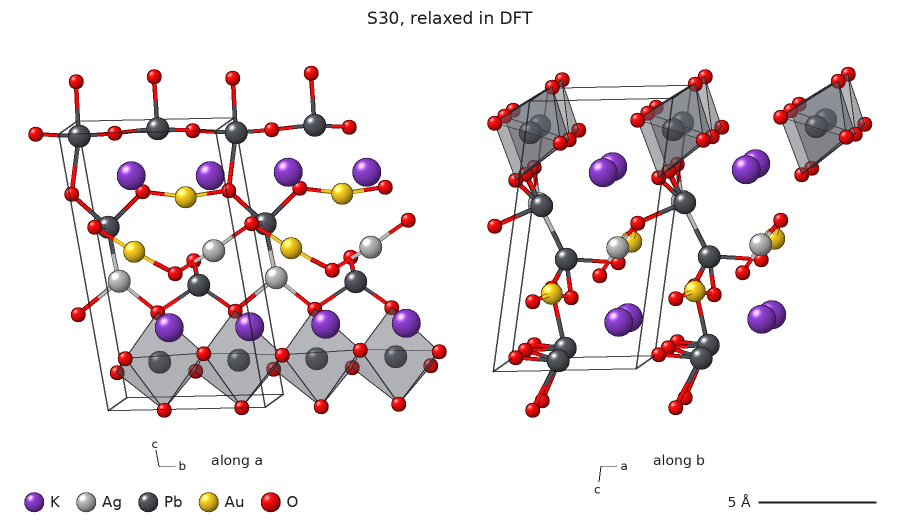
S30, relaxed in DFT, seen along a (left) and along b (right), with its conventional cell outlined. Polyhedra are drawn round Pb where four to nine neighbours enclose it, and the bonds of K are left out.

Volume 18.07 Å³/atom. Energy +24.4 meV/atom above DFT's lowest, where the learned potential had +15.7 above its own lowest of these.
On the final k-mesh, 4×4×2, the largest force is 0.064 eV/Å.
The gap is 1.54 eV, and the smallest direct one 1.69 eV.
The valence top lies at T_2, and is 50% O p, 21% Au d, 9% Ag d, 8% Pb s and 6% Pb p. Its inverse masses along x, y and z are 0.41, 0.67 and 0.19 per electron mass.
The conduction bottom lies at V_2, and is 40% O p, 28% Pb s, 8% O s, 6% Au d and 6% Pb p. Its inverse masses along x, y and z are 1.01, 1.84 and 0.40 per electron mass.
The relaxation and the bands in r²SCAN+rVV10 took 1559 s on 16 CPU cores (AMD EPYC).
In our DFT code, on that code's own k-mesh, r²SCAN without rVV10 gives a gap of 1.70 eV and the hybrid with 19.1% exact exchange 2.91 eV. That share is 1/ε∞, with ε∞ = 5.23 from r²SCAN's linear response for F3-1, since this one's own ε∞ wasn't calculated. Adding the shift gives 2.75 eV.
The bands nearest the valence top, in eV from it:
Γ: -1.22 -1.07 -0.95 -0.77 -0.65 -0.43 -0.27 -0.10 1.84 2.68 2.81 3.14 3.19 3.54 3.69 4.06
X: -1.11 -1.08 -0.81 -0.64 -0.46 -0.44 -0.35 -0.14 1.59 2.23 2.54 3.05 3.20 3.39 3.56 4.09
Y: -1.21 -1.14 -1.02 -0.71 -0.55 -0.43 -0.31 -0.12 1.93 2.65 2.82 2.93 3.23 3.55 3.72 3.81
Z: -1.03 -0.93 -0.86 -0.74 -0.68 -0.60 -0.23 -0.02 2.31 2.58 3.02 3.40 3.46 3.96 4.16 4.54
R_2: -1.09 -1.00 -0.76 -0.72 -0.55 -0.49 -0.28 -0.17 2.33 2.47 2.87 2.94 3.39 3.61 4.16 4.49
T_2: -1.09 -0.91 -0.86 -0.78 -0.74 -0.56 -0.23 0.00 2.29 2.59 3.01 3.38 3.54 3.90 4.19 4.41
U_2: -1.01 -0.95 -0.81 -0.69 -0.59 -0.48 -0.28 -0.12 2.38 2.45 2.85 2.95 3.28 3.63 4.27 4.49
V_2: -1.14 -1.08 -0.76 -0.58 -0.49 -0.47 -0.29 -0.15 1.54 2.29 2.70 2.89 3.21 3.30 3.55 3.91
0.5 of the way from Γ to X: -1.18 -1.04 -0.89 -0.68 -0.59 -0.43 -0.29 -0.18 1.75 2.40 2.67 2.88 3.15 3.42 3.93 4.15
0.5 of the way from Y to Γ: -1.21 -1.13 -0.97 -0.75 -0.59 -0.43 -0.29 -0.11 1.88 2.67 2.81 3.03 3.21 3.55 3.73 3.88
0.5 of the way from Γ to Z: -1.12 -1.04 -0.88 -0.79 -0.64 -0.40 -0.31 -0.08 2.06 2.57 2.98 3.23 3.44 3.77 3.92 4.18
0.5 of the way from R_2 to Γ: -1.09 -1.03 -0.87 -0.79 -0.53 -0.41 -0.27 -0.22 2.04 2.50 2.79 2.99 3.39 3.65 3.99 4.22
0.5 of the way from Γ to T_2: -1.13 -1.05 -0.98 -0.78 -0.58 -0.41 -0.30 -0.09 2.05 2.60 2.94 3.25 3.42 3.77 3.98 4.15
0.5 of the way from U_2 to Γ: -1.12 -1.01 -0.88 -0.78 -0.60 -0.38 -0.25 -0.20 2.00 2.49 2.84 3.00 3.41 3.69 3.88 4.31
0.5 of the way from Γ to V_2: -1.18 -1.04 -0.91 -0.68 -0.54 -0.45 -0.28 -0.19 1.72 2.45 2.75 2.92 3.05 3.36 3.80 4.09
The density of states per eV and atom, smeared by 0.1 eV, against the energy in eV from the valence top. An orbital's share counts only what lies in the atoms' spheres. Energies with no states are left out. Columns: total, O p, K d, Ag d, Au d, Pb s, Pb p.
-8.0: 0.37 0.07 0.00 0.00 0.01 0.17 0.00
-7.8: 0.50 0.10 0.00 0.00 0.01 0.23 0.00
-7.6: 0.38 0.07 0.00 0.00 0.01 0.18 0.00
-7.4: 0.20 0.03 0.00 0.00 0.00 0.09 0.00
-7.2: 0.09 0.02 0.00 0.00 0.00 0.04 0.00
-7.0: 0.27 0.05 0.00 0.00 0.00 0.13 0.00
-6.8: 0.17 0.03 0.00 0.00 0.00 0.08 0.00
-6.6: 0.11 0.02 0.00 0.00 0.00 0.05 0.00
-6.4: 0.11 0.02 0.00 0.00 0.00 0.05 0.00
-6.2: 0.11 0.04 0.00 0.01 0.02 0.01 0.00
-6.0: 0.16 0.06 0.00 0.02 0.04 0.00 0.00
-5.8: 0.06 0.02 0.00 0.01 0.02 0.00 0.00
-5.6: 0.07 0.03 0.00 0.00 0.02 0.00 0.00
-5.4: 0.03 0.01 0.00 0.00 0.01 0.00 0.00
-5.2: 0.32 0.12 0.00 0.02 0.08 0.01 0.01
-5.0: 0.30 0.10 0.00 0.04 0.06 0.01 0.01
-4.8: 0.19 0.07 0.00 0.03 0.03 0.00 0.01
-4.6: 0.50 0.17 0.00 0.06 0.08 0.00 0.03
-4.4: 0.73 0.26 0.00 0.08 0.10 0.01 0.05
-4.2: 0.76 0.27 0.00 0.11 0.09 0.01 0.05
-4.0: 0.74 0.24 0.00 0.13 0.11 0.01 0.04
-3.8: 0.82 0.22 0.00 0.23 0.12 0.00 0.03
-3.6: 0.88 0.21 0.00 0.30 0.09 0.00 0.03
-3.4: 0.93 0.26 0.00 0.29 0.09 0.01 0.04
-3.2: 0.82 0.25 0.00 0.24 0.08 0.01 0.04
-3.0: 0.98 0.22 0.00 0.35 0.15 0.01 0.03
-2.8: 1.21 0.26 0.00 0.28 0.35 0.01 0.03
-2.6: 1.24 0.34 0.00 0.21 0.35 0.01 0.04
-2.4: 1.14 0.35 0.00 0.15 0.33 0.01 0.03
-2.2: 0.84 0.34 0.00 0.10 0.15 0.01 0.02
-2.0: 0.94 0.45 0.00 0.10 0.09 0.01 0.03
-1.8: 1.00 0.52 0.01 0.09 0.08 0.01 0.02
-1.6: 1.23 0.70 0.01 0.07 0.07 0.02 0.02
-1.4: 1.10 0.62 0.01 0.06 0.08 0.01 0.02
-1.2: 0.88 0.46 0.00 0.06 0.09 0.02 0.02
-1.0: 0.62 0.28 0.00 0.05 0.08 0.02 0.01
-0.8: 0.51 0.22 0.00 0.05 0.08 0.02 0.01
-0.6: 0.58 0.25 0.00 0.05 0.10 0.04 0.02
-0.4: 0.51 0.22 0.00 0.04 0.11 0.02 0.01
-0.2: 0.49 0.20 0.00 0.04 0.10 0.02 0.01
0.0: 0.13 0.05 0.00 0.01 0.02 0.01 0.01
1.4: 0.01 0.00 0.00 0.00 0.00 0.00 0.00
1.6: 0.03 0.01 0.00 0.00 0.00 0.01 0.00
1.8: 0.08 0.03 0.00 0.00 0.00 0.02 0.00
2.0: 0.14 0.05 0.00 0.00 0.00 0.03 0.00
2.2: 0.10 0.03 0.00 0.00 0.00 0.02 0.00
2.4: 0.23 0.07 0.00 0.01 0.01 0.04 0.01
2.6: 0.27 0.08 0.00 0.01 0.01 0.05 0.02
2.8: 0.29 0.08 0.00 0.01 0.01 0.05 0.02
3.0: 0.29 0.07 0.00 0.01 0.01 0.04 0.02
3.2: 0.23 0.05 0.00 0.01 0.01 0.02 0.02
3.4: 0.32 0.06 0.00 0.01 0.01 0.02 0.04
3.6: 0.23 0.04 0.00 0.01 0.01 0.01 0.02
3.8: 0.25 0.04 0.00 0.00 0.01 0.01 0.03
4.0: 0.28 0.04 0.00 0.00 0.01 0.01 0.04
4.2: 0.34 0.05 0.01 0.00 0.01 0.02 0.05
4.4: 0.30 0.05 0.01 0.00 0.01 0.01 0.05
4.6: 0.38 0.06 0.01 0.00 0.01 0.02 0.06
4.8: 0.30 0.04 0.01 0.00 0.01 0.01 0.05
5.0: 0.35 0.05 0.02 0.00 0.01 0.01 0.06
5.2: 0.41 0.06 0.02 0.00 0.01 0.02 0.08
5.4: 0.36 0.05 0.02 0.00 0.01 0.01 0.06
5.6: 0.37 0.05 0.02 0.00 0.01 0.01 0.06
5.8: 0.39 0.05 0.03 0.01 0.01 0.01 0.07
6.0: 0.29 0.04 0.02 0.00 0.01 0.01 0.05
6.2: 0.28 0.03 0.02 0.00 0.01 0.01 0.04
6.4: 0.32 0.04 0.03 0.00 0.01 0.00 0.05
6.6: 0.36 0.04 0.05 0.00 0.01 0.01 0.05
6.8: 0.39 0.04 0.06 0.00 0.01 0.01 0.05
7.0: 0.37 0.04 0.06 0.00 0.00 0.01 0.05
7.2: 0.36 0.04 0.06 0.00 0.00 0.00 0.04
7.4: 0.47 0.05 0.08 0.00 0.00 0.01 0.06
7.6: 0.47 0.05 0.08 0.00 0.00 0.01 0.06
7.8: 0.49 0.05 0.09 0.00 0.00 0.01 0.06
8.0: 0.46 0.04 0.09 0.00 0.00 0.00 0.06
8.2: 0.51 0.05 0.10 0.00 0.00 0.01 0.07
8.4: 0.49 0.05 0.10 0.00 0.00 0.00 0.07

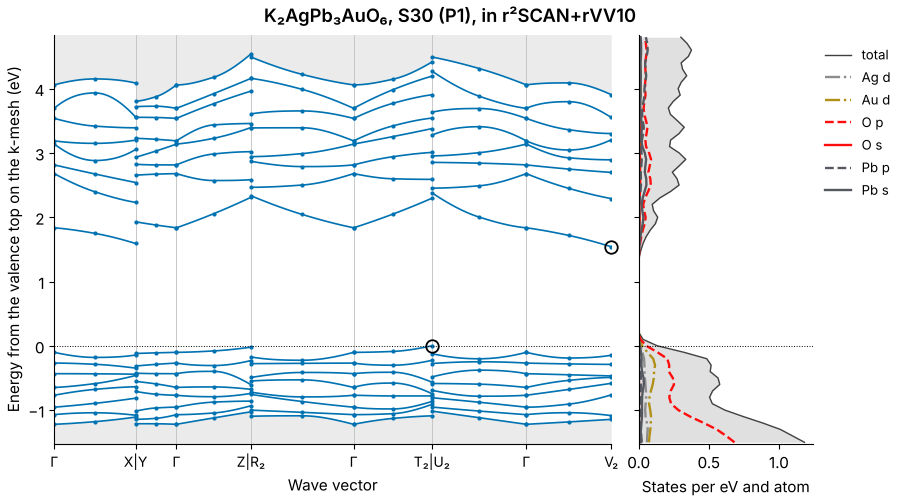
Bands and density of states of S30, in its cell of 26 atoms. The gap is 1.54 eV and indirect. The valence top lies at T₂ with most weight on O p, and the conduction bottom at V₂ with most on O p. Dots are calculated levels and lines join them in order of energy; only 16 bands round the valence top were kept, and any others lie in the grey areas. Rings mark the band edges.
